# Photoelasticity: Mn5Co3F26, polymorph F2

The nominal charges in Mn5Co3F26 are Mn +4, Co +2 and F -1.

The state of this polymorph that was run is F2-14.

The modes are from r²SCAN+rVV10 with a Hubbard U of 5.87 eV on Co and 5.44 eV on Mn, and the response to a field from HSE06, in our DFT code. The log of the vibrations tells of the spins and the U.

A strain changes the refractive indices. The photoelastic tensor p is the slope of the inverse of ε∞ against the strain.

The relaxed cell was strained in each of the six ways, in both senses, with the atoms held at their fractional places. The stress in GPa, positive in tension, and the forces in eV/Å are from r²SCAN+rVV10 with a Hubbard U of 5.87 eV on Co and 5.44 eV on Mn on a mesh of 7×6×2 k-points. ε∞ is from HSE06 on a mesh of 3×3×1. Shears are engineering strains, and tensors are listed as xx, yy, zz, yz, xz and xy. Our DFT code returned:

```
strain xx +1%
stress 1.9414 1.1534 0.5416 0.0217 0.1118 0.0756
ε∞ 2.948147 2.992082 2.908879 0.029998 0.042793 0.006803
F1 -0.16879 -0.04642 -0.05365
F2 0.12016 0.01191 0.05790
F3 -0.00869 -0.02529 0.03427
F4 0.01379 0.02884 -0.03023
F5 -0.11867 -0.03180 -0.05142
F6 -0.05529 0.00579 0.00445
F7 0.05267 -0.00504 -0.00999
F8 -0.02909 -0.01621 0.02680
F9 0.04498 0.00804 0.07078
F10 -0.00477 0.02882 0.03664
F11 0.00921 -0.02604 -0.03490
F12 -0.05903 -0.00052 -0.01129
F13 0.00914 0.02128 -0.03976
F14 -0.17088 0.04794 -0.05780
F15 -0.00988 -0.02553 0.03634
F16 -0.03500 -0.00583 -0.03780
F17 0.00467 0.02945 -0.03698
F18 0.05947 0.00020 -0.00403
F19 0.04985 -0.00644 -0.04263
F20 0.05258 0.00451 -0.00168
F21 -0.05151 -0.00504 0.00677
F22 0.11960 0.02677 0.04124
F23 -0.04767 0.00526 0.04329
F24 0.16772 0.04704 0.05608
F25 -0.12969 -0.01848 -0.04607
F26 0.17077 -0.04638 0.05425
Mn1 -0.00608 -0.00340 0.01059
Mn2 0.00595 0.00646 0.00857
Mn3 -0.00395 -0.00363 -0.00722
Mn4 0.00303 0.00272 0.00836
Mn5 0.00479 -0.00340 -0.00512
Co1 0.00047 -0.00077 0.00584
Co2 -0.00217 -0.00156 -0.00852
Co3 0.01228 -0.00322 -0.02311

strain xx -1%
stress -2.0745 -1.2486 -0.5810 -0.0263 -0.1251 -0.0844
ε∞ 2.919719 3.001366 2.930296 0.032186 0.040227 0.001440
F1 0.18469 0.05474 0.05935
F2 -0.13234 -0.01744 -0.06369
F3 0.01182 0.02403 -0.03709
F4 -0.01779 -0.02712 0.03298
F5 0.12965 0.03818 0.05629
F6 0.05665 -0.00507 -0.00562
F7 -0.05383 0.00441 0.00983
F8 0.03549 0.01255 -0.02964
F9 -0.04534 -0.00809 -0.07190
F10 0.00778 -0.02772 -0.03987
F11 -0.01251 0.02485 0.03755
F12 0.06060 0.00050 0.00924
F13 -0.01235 -0.02009 0.04335
F14 0.18711 -0.05690 0.06342
F15 0.01285 0.02458 -0.03922
F16 0.03583 0.00558 0.03826
F17 -0.00795 -0.02803 0.03980
F18 -0.06082 -0.00027 0.00584
F19 -0.05131 0.00622 0.04378
F20 -0.05391 -0.00388 0.00239
F21 0.05261 0.00435 -0.00713
F22 -0.13116 -0.03292 -0.04567
F23 0.04905 -0.00510 -0.04431
F24 -0.18394 -0.05593 -0.06181
F25 0.14278 0.02487 0.05107
F26 -0.18713 0.05499 -0.06007
Mn1 0.00616 0.00376 -0.00850
Mn2 -0.00663 -0.00750 -0.00780
Mn3 0.00427 0.00484 0.00566
Mn4 -0.00209 -0.00306 -0.00833
Mn5 -0.00455 0.00392 0.00483
Co1 -0.00031 0.00083 -0.00498
Co2 0.00231 0.00144 0.00769
Co3 -0.01569 0.00446 0.02426

strain yy +1%
stress 1.1493 2.1303 0.3146 -0.0676 0.1001 -0.0631
ε∞ 2.929082 3.014303 2.909618 0.031462 0.043232 0.001363
F1 -0.03447 -0.00453 -0.04226
F2 0.02917 -0.00611 0.05111
F3 0.04125 -0.18287 0.05756
F4 -0.01495 0.14361 -0.05069
F5 -0.02948 0.00389 -0.05063
F6 -0.01006 0.01278 -0.00423
F7 0.00809 -0.01329 0.00372
F8 0.02516 -0.13185 0.04474
F9 0.00934 0.00170 0.02270
F10 0.04240 0.18527 0.05416
F11 -0.04351 -0.18935 -0.05860
F12 -0.00873 0.00128 -0.02321
F13 -0.02805 0.13129 -0.06219
F14 -0.03561 0.00363 -0.04103
F15 0.00978 -0.13353 0.07069
F16 -0.00299 -0.00145 -0.00392
F17 -0.04155 0.18291 -0.05619
F18 0.00789 -0.00241 0.00595
F19 0.00180 -0.00527 -0.00327
F20 0.00479 0.01327 0.00347
F21 -0.00656 -0.01250 -0.00619
F22 0.02116 -0.01790 0.03322
F23 -0.00136 0.00515 0.00261
F24 0.03479 0.00324 0.03765
F25 -0.03311 0.00723 -0.03718
F26 0.03413 -0.00311 0.04175
Mn1 -0.00507 0.00523 0.00609
Mn2 0.01281 -0.00900 -0.02122
Mn3 -0.00746 0.00020 0.01870
Mn4 0.00014 -0.00142 -0.01982
Mn5 0.00313 0.00522 0.00036
Co1 0.00168 -0.00132 0.00298
Co2 -0.00089 -0.00063 -0.00509
Co3 0.01634 0.01060 0.02820

strain yy -1%
stress -1.2531 -2.2953 -0.3394 0.0805 -0.1103 0.0724
ε∞ 2.938491 2.979747 2.929282 0.030667 0.039776 0.006577
F1 0.03419 0.00107 0.04504
F2 -0.02917 0.00883 -0.05433
F3 -0.05004 0.20235 -0.06329
F4 0.02090 -0.15917 0.05581
F5 0.02890 -0.00737 0.05449
F6 0.01018 -0.01312 0.00344
F7 -0.00799 0.01365 -0.00424
F8 -0.03131 0.14538 -0.04942
F9 -0.00935 -0.00141 -0.02304
F10 -0.05111 -0.20450 -0.06000
F11 0.05256 0.20925 0.06406
F12 0.00863 -0.00149 0.02126
F13 0.03399 -0.14483 0.06806
F14 0.03549 -0.00033 0.04358
F15 -0.01470 0.14792 -0.07749
F16 0.00295 0.00146 0.00386
F17 0.04977 -0.20142 0.06182
F18 -0.00794 0.00260 -0.00450
F19 -0.00177 0.00523 0.00349
F20 -0.00457 -0.01368 -0.00290
F21 0.00638 0.01278 0.00615
F22 -0.01893 0.02369 -0.03560
F23 0.00141 -0.00524 -0.00272
F24 -0.03475 0.00005 -0.04043
F25 0.03276 -0.01060 0.03996
F26 -0.03399 -0.00030 -0.04465
Mn1 0.00523 -0.00593 -0.00401
Mn2 -0.01315 0.01073 0.02323
Mn3 0.00743 -0.00112 -0.02119
Mn4 -0.00053 0.00153 0.02081
Mn5 -0.00309 -0.00586 -0.00073
Co1 -0.00201 0.00145 -0.00209
Co2 0.00133 0.00061 0.00414
Co3 -0.01772 -0.01221 -0.02861

strain zz +1%
stress 0.5296 0.3114 3.0608 0.0903 -0.0830 -0.0018
ε∞ 2.924897 2.986265 2.946171 0.032153 0.039485 0.004021
F1 -0.00725 0.01106 -0.02406
F2 0.01435 -0.00180 0.03545
F3 -0.01102 -0.00949 0.02407
F4 0.00145 0.01011 -0.02485
F5 -0.00688 0.01890 -0.05215
F6 -0.10032 0.02276 0.09512
F7 0.09896 -0.02420 -0.17840
F8 -0.01169 -0.00328 0.02932
F9 0.14001 0.03167 0.39464
F10 -0.00957 0.00184 0.01946
F11 0.01003 -0.00417 -0.01463
F12 -0.08992 0.01074 0.11544
F13 0.01892 0.00487 -0.04834
F14 -0.00807 -0.00831 -0.01648
F15 -0.00409 -0.01149 0.03143
F16 -0.11134 -0.02601 -0.37004
F17 0.00906 0.00326 -0.02216
F18 0.11274 -0.00459 -0.10158
F19 0.10930 -0.02526 -0.35150
F20 0.09790 0.02271 -0.08149
F21 -0.10228 -0.02335 0.18062
F22 0.00210 -0.00630 0.02917
F23 -0.11182 0.02358 0.35841
F24 0.01170 -0.00994 0.02615
F25 -0.01119 -0.00368 -0.02459
F26 0.00662 0.01050 0.02204
Mn1 -0.00533 -0.00008 0.02895
Mn2 -0.05367 0.01317 0.07743
Mn3 0.05082 -0.00896 -0.07173
Mn4 0.07478 0.01544 0.18403
Mn5 0.01193 0.00267 -0.04259
Co1 0.01259 -0.00328 0.03793
Co2 -0.01489 -0.00472 -0.03722
Co3 -0.12392 -0.02439 -0.22793

strain zz -1%
stress -0.5940 -0.3426 -3.3784 -0.1055 0.0969 0.0023
ε∞ 2.942084 3.006519 2.895209 0.030105 0.043171 0.004052
F1 0.00825 -0.01070 0.02378
F2 -0.01531 0.00153 -0.03441
F3 0.01098 0.01118 -0.02417
F4 -0.00192 -0.01087 0.02676
F5 0.00821 -0.01895 0.05257
F6 0.11441 -0.02601 -0.10560
F7 -0.11299 0.02774 0.19458
F8 0.01239 0.00371 -0.03147
F9 -0.15614 -0.03551 -0.43016
F10 0.00937 -0.00292 -0.01951
F11 -0.00977 0.00549 0.01313
F12 0.10329 -0.01241 -0.12934
F13 -0.01943 -0.00632 0.04872
F14 0.00948 0.00734 0.01505
F15 0.00454 0.01222 -0.03019
F16 0.12730 0.02992 0.41207
F17 -0.00923 -0.00384 0.02165
F18 -0.12816 0.00547 0.11281
F19 -0.12556 0.02914 0.39008
F20 -0.11249 -0.02635 0.08838
F21 0.11685 0.02675 -0.19890
F22 -0.00301 0.00607 -0.03114
F23 0.12843 -0.02721 -0.39758
F24 -0.01353 0.00924 -0.02652
F25 0.01232 0.00469 0.02651
F26 -0.00797 -0.00976 -0.02197
Mn1 0.00621 0.00027 -0.02854
Mn2 0.06157 -0.01473 -0.09178
Mn3 -0.05811 0.01036 0.08560
Mn4 -0.08482 -0.01778 -0.20814
Mn5 -0.01365 -0.00291 0.04738
Co1 -0.01376 0.00358 -0.03924
Co2 0.01649 0.00506 0.03882
Co3 0.13575 0.02653 0.25074

strain yz +2%
stress 0.0305 -0.1626 0.1783 0.8313 -0.0028 0.2516
ε∞ 2.933733 2.998457 2.921928 0.051865 0.041293 0.018187
F1 -0.04529 -0.07962 -0.01638
F2 0.03379 0.07426 0.01080
F3 -0.04935 0.11027 -0.07785
F4 0.02442 -0.08107 0.06016
F5 -0.05164 -0.08822 0.00390
F6 -0.00522 0.04546 0.04659
F7 0.00905 -0.05588 -0.04928
F8 -0.04300 0.09282 -0.06202
F9 0.02523 0.03405 0.06293
F10 0.04352 0.10627 0.05691
F11 -0.04206 -0.10835 -0.06412
F12 -0.01480 0.02431 0.02511
F13 0.05634 -0.11277 0.05762
F14 0.04674 -0.07606 0.02868
F15 -0.03032 0.10524 -0.06538
F16 -0.02097 -0.04245 -0.05760
F17 0.04734 -0.11644 0.06395
F18 0.01589 -0.04750 -0.01238
F19 0.02069 -0.06867 -0.05599
F20 -0.00186 -0.02598 0.04694
F21 0.00762 0.05752 -0.05074
F22 0.04486 0.06479 0.02617
F23 -0.01990 0.06808 0.05167
F24 0.04391 0.06616 0.02338
F25 -0.02877 -0.04878 -0.02390
F26 -0.04827 0.07890 -0.02109
Mn1 0.00482 0.01223 -0.00332
Mn2 -0.00951 -0.01200 0.03167
Mn3 -0.00124 0.00497 -0.01961
Mn4 0.01193 0.00088 0.04093
Mn5 -0.00309 -0.01402 0.00777
Co1 -0.00065 0.00124 -0.00710
Co2 -0.00382 -0.00329 -0.01198
Co3 -0.01638 0.03364 -0.04648

strain yz -2%
stress -0.0653 0.1330 -0.2120 -0.8218 0.0032 -0.2491
ε∞ 2.933950 2.995155 2.918194 0.010380 0.041937 -0.010140
F1 0.04710 0.07878 0.01912
F2 -0.03599 -0.07340 -0.01629
F3 0.04538 -0.10433 0.07591
F4 -0.02178 0.07685 -0.05749
F5 0.05241 0.08573 0.00025
F6 0.00509 -0.04440 -0.04970
F7 -0.00924 0.05510 0.05119
F8 0.04061 -0.08875 0.05935
F9 -0.02485 -0.03193 -0.06406
F10 -0.04773 -0.11248 -0.05972
F11 0.04609 0.11464 0.06670
F12 0.01513 -0.02414 -0.02759
F13 -0.05414 0.10763 -0.05278
F14 -0.04480 0.07620 -0.02632
F15 0.02605 -0.09784 0.05971
F16 0.01990 0.04010 0.05946
F17 -0.04308 0.11011 -0.06111
F18 -0.01540 0.04710 0.01616
F19 -0.02083 0.06671 0.05946
F20 0.00158 0.02663 -0.04541
F21 -0.00759 -0.05852 0.04811
F22 -0.04599 -0.06433 -0.02870
F23 0.01987 -0.06635 -0.05457
F24 -0.04601 -0.06591 -0.02478
F25 0.02929 0.04804 0.02642
F26 0.04634 -0.07960 0.01845
Mn1 -0.00568 -0.01195 0.00619
Mn2 0.01354 0.01062 -0.02924
Mn3 -0.00205 -0.00347 0.01616
Mn4 -0.01155 -0.00028 -0.04103
Mn5 0.00413 0.01499 -0.00816
Co1 0.00046 -0.00136 0.00825
Co2 0.00398 0.00245 0.01099
Co3 0.01975 -0.03262 0.04504

strain xz +2%
stress 0.2049 0.1912 -0.2387 -0.0090 1.2234 0.1048
ε∞ 2.952165 3.013390 2.905369 0.030962 0.062176 0.004006
F1 -0.09623 -0.03873 -0.06571
F2 0.10101 0.06288 0.05602
F3 0.05758 -0.04637 0.01719
F4 -0.06383 0.05335 -0.00953
F5 -0.09137 -0.05771 -0.05808
F6 0.06677 -0.00305 -0.16685
F7 -0.08965 0.00812 0.17696
F8 0.05581 -0.04748 0.01410
F9 0.11887 0.02471 0.25955
F10 0.06358 0.04655 0.01883
F11 -0.06031 -0.04566 -0.02049
F12 0.05404 -0.00990 -0.13819
F13 -0.06884 0.05985 0.00488
F14 -0.10109 0.04261 -0.07033
F15 0.07522 -0.05963 0.00081
F16 -0.10262 -0.02125 -0.23601
F17 -0.06264 0.04606 -0.02067
F18 -0.06798 0.01254 0.18397
F19 -0.14801 0.02457 0.26519
F20 -0.04160 -0.00365 0.16638
F21 0.09025 0.00624 -0.18487
F22 0.08710 0.04823 0.05809
F23 0.14650 -0.02292 -0.26150
F24 0.09651 0.04269 0.07669
F25 -0.09766 -0.05716 -0.05778
F26 0.09827 -0.04037 0.06426
Mn1 0.02145 -0.00401 -0.02802
Mn2 0.05996 -0.01856 -0.15466
Mn3 -0.05817 0.01442 0.13678
Mn4 0.06159 0.01713 0.19774
Mn5 -0.02392 -0.00438 0.04466
Co1 0.00682 -0.00180 0.02172
Co2 -0.01003 -0.00173 -0.02202
Co3 -0.07736 -0.02558 -0.26914

strain xz -2%
stress -0.2681 -0.2285 0.1205 -0.0029 -1.2144 -0.1064
ε∞ 2.916663 2.981135 2.935754 0.031263 0.020677 0.003995
F1 0.10427 0.04274 0.06545
F2 -0.10918 -0.06689 -0.05747
F3 -0.05839 0.04783 -0.01592
F4 0.06421 -0.05414 0.00897
F5 0.09736 0.06036 0.05935
F6 -0.05934 0.00047 0.15881
F7 0.08352 -0.00576 -0.16922
F8 -0.05611 0.04817 -0.01380
F9 -0.12477 -0.02711 -0.28221
F10 -0.06476 -0.04815 -0.01832
F11 0.06134 0.04711 0.01920
F12 -0.04696 0.00883 0.13016
F13 0.06732 -0.05998 -0.00417
F14 0.10850 -0.04678 0.06982
F15 -0.07484 0.06041 -0.00172
F16 0.10614 0.02341 0.25478
F17 0.06354 -0.04731 0.01981
F18 0.05958 -0.01160 -0.17454
F19 0.14002 -0.02137 -0.24034
F20 0.03501 0.00160 -0.16234
F21 -0.08414 -0.00396 0.17553
F22 -0.09171 -0.05060 -0.05785
F23 -0.13886 0.02012 0.23741
F24 -0.10401 -0.04672 -0.07632
F25 0.10348 0.06050 0.05766
F26 -0.10626 0.04442 -0.06411
Mn1 -0.02218 0.00398 0.02873
Mn2 -0.05395 0.01756 0.14444
Mn3 0.05351 -0.01358 -0.12991
Mn4 -0.06396 -0.01837 -0.20888
Mn5 0.02463 0.00430 -0.04204
Co1 -0.00716 0.00194 -0.02183
Co2 0.01062 0.00195 0.02323
Co3 0.08353 0.02663 0.28764

strain xy +2%
stress 0.0682 -0.2382 -0.0274 0.2502 0.0933 2.3718
ε∞ 2.936250 2.994373 2.919192 0.034920 0.041692 0.039033
F1 -0.16429 -0.08770 -0.06073
F2 0.15630 0.10199 0.05952
F3 -0.07454 0.16928 -0.07100
F4 0.09389 -0.19146 0.06961
F5 -0.11721 -0.07058 -0.07525
F6 0.01165 -0.02522 -0.00256
F7 -0.01225 0.02733 0.00845
F8 -0.03956 0.12617 -0.06254
F9 0.01050 0.00860 0.02708
F10 0.07822 0.15922 0.06097
F11 -0.07468 -0.16343 -0.06234
F12 0.00746 -0.02991 -0.00783
F13 0.06164 -0.11893 0.08462
F14 0.18904 -0.09719 0.07565
F15 -0.09174 0.17111 -0.06909
F16 -0.00828 -0.00982 -0.01955
F17 0.07987 -0.17153 0.06969
F18 -0.00671 0.02471 0.01093
F19 -0.01762 0.02450 0.02212
F20 0.01031 0.02268 -0.00289
F21 -0.01008 -0.02463 0.00473
F22 0.11403 0.05462 0.06024
F23 0.01550 -0.02545 -0.02200
F24 0.16397 0.09062 0.06292
F25 -0.17854 -0.10164 -0.06695
F26 -0.18472 0.09250 -0.07164
Mn1 -0.00128 -0.00972 -0.00320
Mn2 0.02368 0.02278 -0.00839
Mn3 -0.01733 -0.01514 0.00840
Mn4 0.00992 0.00152 0.01425
Mn5 -0.00419 0.01639 -0.00274
Co1 -0.00278 0.00122 -0.00270
Co2 -0.00099 -0.00070 -0.00022
Co3 -0.01918 0.02783 -0.02761

strain xy -2%
stress -0.2520 0.0323 -0.0193 -0.2507 -0.1185 -2.3773
ε∞ 2.929367 2.997347 2.920289 0.026392 0.040755 -0.031356
F1 0.18218 0.09199 0.07130
F2 -0.17260 -0.10850 -0.06913
F3 0.07365 -0.15390 0.06308
F4 -0.08962 0.17365 -0.06218
F5 0.13147 0.07408 0.08697
F6 -0.01017 0.02367 0.00201
F7 0.01109 -0.02561 -0.00836
F8 0.04180 -0.11392 0.05477
F9 -0.01139 -0.00843 -0.02788
F10 -0.07929 -0.17491 -0.06941
F11 0.07545 0.17934 0.07020
F12 -0.00560 0.02961 0.00657
F13 -0.06090 0.10659 -0.07395
F14 -0.16993 0.09176 -0.06528
F15 0.08818 -0.15574 0.06073
F16 0.01050 0.01100 0.02200
F17 -0.07908 0.15651 -0.06150
F18 0.00508 -0.02407 -0.00955
F19 0.01617 -0.02376 -0.02096
F20 -0.01175 -0.02447 0.00346
F21 0.01114 0.02626 -0.00521
F22 -0.12756 -0.05502 -0.06946
F23 -0.01375 0.02461 0.02109
F24 -0.18242 -0.09566 -0.07330
F25 0.19772 0.10855 0.07592
F26 0.16617 -0.08783 0.06107
Mn1 0.00151 0.01044 0.00445
Mn2 -0.02644 -0.02152 0.01072
Mn3 0.01969 0.01508 -0.01173
Mn4 -0.01174 -0.00172 -0.01601
Mn5 0.00396 -0.01590 0.00252
Co1 0.00253 -0.00128 0.00318
Co2 0.00161 0.00080 -0.00064
Co3 0.01234 -0.03169 0.02446
```

For the strain xx, ε∞ xx has the slope (2.948147 − 2.919719)/0.02 = 1.4214. The slope of the inverse is −ε∞⁻¹ (slope) ε∞⁻¹. Here and for the indices, ε∞ is the unstrained one of the permittivity's run, from a mesh of 4×4×2, whose xx, yy, zz, yz, xz and xy are 2.9367, 2.9990, 2.9302, 0.0315, 0.0428, 0.0042. With the light's pairs xx, yy, zz, yz, xz and xy as rows and the strains as columns, and averaged over the symmetry, p with the atoms held is:

```
-0.164   0.055   0.099   0.001  -0.099  -0.019
 0.051  -0.192   0.113  -0.007  -0.090   0.009
 0.125   0.115  -0.297  -0.008   0.092   0.004
 0.011  -0.004  -0.010  -0.117   0.001  -0.021
-0.014  -0.023   0.024   0.003  -0.120   0.000
-0.030   0.030   0.000  -0.079   0.001  -0.199
```

The strain's forces shift the atoms by the inverse of the force constants times those forces, and the Raman tensors turn the shifts into a further change of ε∞, 4π/V times their product. That adds:

```
 0.207   0.125   0.142   0.001   0.091   0.003
 0.115   0.191   0.107   0.006   0.090   0.001
 0.011   0.056   0.540   0.013  -0.067   0.002
 0.013   0.005   0.016   0.053   0.002   0.005
 0.016   0.016  -0.008   0.000   0.055   0.005
 0.029  -0.024   0.004   0.070   0.002   0.121
```

So the whole tensor is:

```
 0.043   0.180   0.241   0.002  -0.008  -0.016
 0.167  -0.001   0.220   0.000   0.000   0.010
 0.136   0.171   0.243   0.004   0.025   0.006
 0.024   0.001   0.006  -0.064   0.003  -0.017
 0.002  -0.007   0.017   0.003  -0.065   0.005
-0.001   0.006   0.004  -0.009   0.003  -0.079
```

The strain zz was repeated from a mesh of 5×4×2, which returned these values of ε∞ for its two senses:

```
2.929045 2.989230 2.957327 0.032528 0.040866 0.004154
2.946142 3.009380 2.905829 0.030472 0.044513 0.004182
```

Its largest entry is p₃₃ = 0.243. The tests of the frequencies move the ions' part by up to 0.0012, and an error of 2% in every Raman tensor, half of the largest change that the finer mesh made in a tensor's square, by up to 0.0108. That repeat moves its column by up to 0.0031. In quadrature, and rounded up, that is ±0.012. The cutoff and the size of the strains weren't tested.

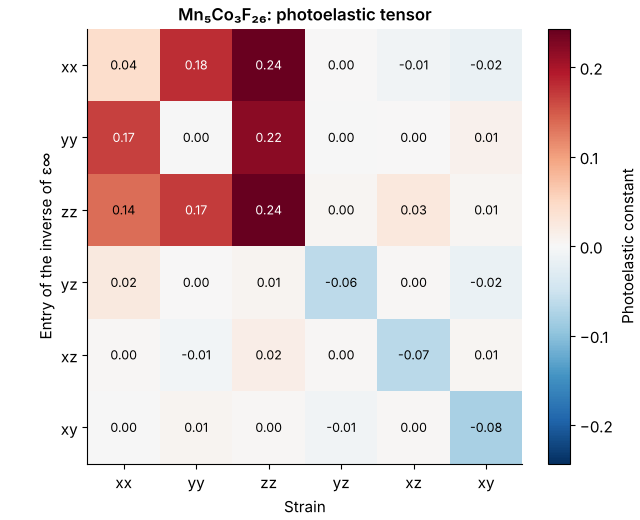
The photoelastic constants of polymorph F2 of Mn5Co3F26, with the atoms free: the change of each entry of the inverse of ε∞ for each strain.

The same stresses and forces give the elastic constants in GPa, with the atoms free:

```
64.3  42.4   1.0   0.6  -2.0  -1.0
42.4  97.8   8.0   3.8  -3.5   2.8
 1.0   8.0  80.1  -3.1   6.1   0.4
 0.6   3.8  -3.1  16.4  -0.1  -2.7
-2.0  -3.5   6.1  -0.1  20.8  -1.3
-1.0   2.8   0.4  -2.7  -1.3  70.3
```

Their inverse gives the strains for a pressure of 1 GPa as -1.3008, -0.3492, -1.2136, -0.0984, 0.1667, 0.0024%. Through p, ε∞ then changes by 0.03564, 0.04357 and 0.04546 along x, y and z, and over 2n that is 0.01040, 0.01258 and 0.01328 in the index for each GPa.

Sound bends light in proportion to n⁶p²/ρv³. The density ρ is 3919 kg/m³, and the speed v of a compression along each axis, taken as √(C/ρ) with that axis's own constant, is 4049, 4995 and 4521 m/s. With the light's polarisation as rows and the sound's direction as columns, the figures in 10⁻¹⁵ s³/kg are:

```
0.18  1.68  4.06
2.89  0.00  3.61
1.79  1.50  4.11
```

That leaves out the coupling to shear waves along an axis of low symmetry.

The error bars are numerical, and rounded up. They leave out the functional's own error, which is usually the larger, and all effects of temperature.

```
Our DFT code, r²SCAN+rVV10+U with spin, the stress and forces of a strained cell: 34 atoms (P1 at rest), 7×6×2 k-points, 500 eV, 43 s (median of 12 runs) on one NVIDIA GB200 GPU
Our DFT code, HSE06 with spin, ε∞ of a strained cell: 34 atoms (P1 at rest), 3×3×1 k-points, 500 eV, 146 s (median of 12 runs) on one NVIDIA GB200 GPU
Our DFT code, HSE06 with spin, ε∞ of a strained cell, from a finer mesh: 34 atoms (P1 at rest), 5×4×2 k-points, 500 eV, 8.0 min (median of 2 runs) on one NVIDIA GB200 GPU
```
